# Powder patterns and thermal motion: KRbTlV3Cl9, polymorph S1289

DFT here is VASP in r²SCAN+rVV10.

The nominal charges in KRbTlV3Cl9 are K +1, Rb +1, Tl +1, V +2 and Cl -1.

The phonons here are calculated in the learned interatomic potential that was used for the structure search.

A powder pattern is how a laboratory would recognise the phase. The lines' places follow from the cell by Bragg's law, λ = 2d sin θ, and their strengths from the structure factor F = Σ f·exp(−2π² g·U·g)·exp(2πi g·r), summed over the atoms. Here g is the reciprocal vector of length 1/d, r an atom's place, U its tensor of mean square displacements, and f its scattering strength. For X-rays f starts at the atomic number and falls with sin θ/λ, and for neutrons it's a fixed length, which doesn't grow with the atomic number. Both come from standard tables for neutral, natural atoms. The wavelength is set to λ = 1.5406 Å (copper Kα₁) throughout.

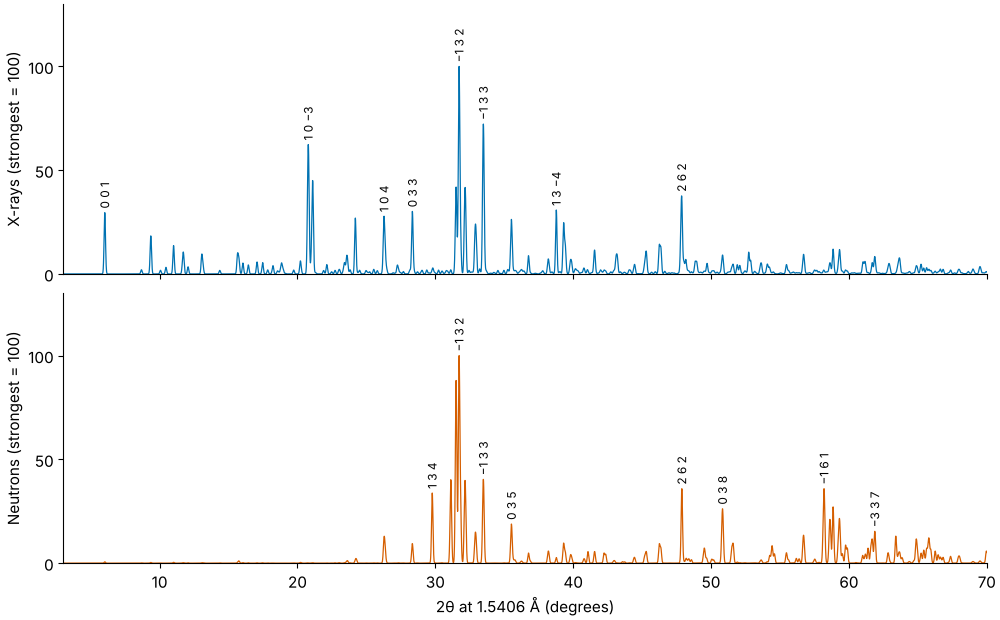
The calculated powder pattern of S1289, for X-rays (top) and neutrons (bottom). Lines are given a full width of 0.12°, and some strong peaks are labelled, in the conventional cell of S1289, by the reflection that adds the most at their top.

## Polymorph S1289

DFT's static cell, in P1, has a = 9.488, b = 11.325 and c = 15.000 Å, with α = 75.4°, β = 84.1° and γ = 66.6°. The thermal strain comes from the learned potential's phonons in twelve strained cells. To first order it is the elastic compliance times Σ E·γ/V, where E is a mode's energy with its zero-point part, γ its Grüneisen tensor and V the volume. At 300 K that gives 0.84%, 0.58% and 0.96% along a, b and c. The cell then has a = 9.567, b = 11.390 and c = 15.144 Å, with α = 75.5°, β = 84.1° and γ = 66.6°, which is 2.5% larger in volume. The fractional coordinates are left as DFT's.

### Thermal motion

An atom of mass m has U = Σ E·e·e*/(m·ω²), averaged over the mesh's wave vectors and summed over the branches, where E is a mode's energy with its zero-point part and e the atom's part of its eigenvector. These come from the learned potential's harmonic phonons, on a mesh of 8×8×4. A finite mesh misses a little of the longest waves' motion. At 300 K the distinct sites have the following, in Å², with B = 8π²U for the mean.

| Element and Wyckoff letter | x | y | z | Least U | Middle | Greatest | Mean U | B |
| --- | --- | --- | --- | --- | --- | --- | --- | --- |
| Cl a | 0.5194 | 0.0440 | 0.5971 | 0.0123 | 0.0127 | 0.0138 | 0.0130 | 1.02 |
| Cl a | 0.4813 | 0.2892 | 0.4003 | 0.0123 | 0.0129 | 0.0139 | 0.0130 | 1.03 |
| Cl a | 0.0222 | 0.1089 | 0.9019 | 0.0123 | 0.0132 | 0.0137 | 0.0130 | 1.03 |
| Cl a | 0.9768 | 0.2252 | 0.0990 | 0.0123 | 0.0127 | 0.0140 | 0.0130 | 1.02 |
| Cl a | 0.1760 | 0.1930 | 0.4983 | 0.0118 | 0.0130 | 0.0202 | 0.0150 | 1.18 |
| Cl a | 0.8236 | 0.1423 | 0.5021 | 0.0116 | 0.0131 | 0.0191 | 0.0146 | 1.15 |
| Cl a | 0.6768 | 0.8583 | 0.9998 | 0.0113 | 0.0127 | 0.0179 | 0.0140 | 1.10 |
| Cl a | 0.3240 | 0.4746 | 0.0039 | 0.0120 | 0.0130 | 0.0201 | 0.0150 | 1.19 |
| Cl a | 0.7821 | 0.0616 | 0.2941 | 0.0136 | 0.0157 | 0.0201 | 0.0165 | 1.30 |
| Cl a | 0.2165 | 0.2778 | 0.7021 | 0.0140 | 0.0160 | 0.0198 | 0.0166 | 1.31 |
| Cl a | 0.2780 | 0.2581 | 0.2068 | 0.0139 | 0.0161 | 0.0195 | 0.0165 | 1.30 |
| Cl a | 0.7253 | 0.0804 | 0.7936 | 0.0140 | 0.0166 | 0.0201 | 0.0169 | 1.34 |
| Cl a | 0.5215 | 0.7112 | 0.5970 | 0.0124 | 0.0128 | 0.0138 | 0.0130 | 1.03 |
| Cl a | 0.4826 | 0.9552 | 0.4007 | 0.0124 | 0.0125 | 0.0138 | 0.0129 | 1.02 |
| Cl a | 0.0215 | 0.7745 | 0.9030 | 0.0125 | 0.0129 | 0.0138 | 0.0130 | 1.03 |
| Cl a | 0.9756 | 0.8915 | 0.0993 | 0.0123 | 0.0131 | 0.0137 | 0.0130 | 1.03 |
| Cl a | 0.1781 | 0.8564 | 0.4971 | 0.0117 | 0.0130 | 0.0195 | 0.0147 | 1.16 |
| Cl a | 0.8261 | 0.8099 | 0.4977 | 0.0115 | 0.0128 | 0.0194 | 0.0146 | 1.15 |
| Cl a | 0.6762 | 0.5220 | 0.0018 | 0.0116 | 0.0129 | 0.0190 | 0.0145 | 1.14 |
| Cl a | 0.3216 | 0.1419 | 0.0023 | 0.0116 | 0.0130 | 0.0183 | 0.0143 | 1.13 |
| Cl a | 0.7923 | 0.7193 | 0.2966 | 0.0136 | 0.0162 | 0.0185 | 0.0161 | 1.27 |
| Cl a | 0.2147 | 0.9427 | 0.7018 | 0.0139 | 0.0163 | 0.0209 | 0.0170 | 1.34 |
| Cl a | 0.2717 | 0.9222 | 0.2076 | 0.0140 | 0.0162 | 0.0185 | 0.0162 | 1.28 |
| Cl a | 0.7181 | 0.7441 | 0.7973 | 0.0141 | 0.0163 | 0.0194 | 0.0166 | 1.31 |
| Cl a | 0.5206 | 0.3773 | 0.5973 | 0.0123 | 0.0128 | 0.0140 | 0.0130 | 1.03 |
| Cl a | 0.4833 | 0.6226 | 0.4004 | 0.0122 | 0.0124 | 0.0139 | 0.0129 | 1.02 |
| Cl a | 0.0215 | 0.4423 | 0.9027 | 0.0122 | 0.0129 | 0.0137 | 0.0129 | 1.02 |
| Cl a | 0.9765 | 0.5573 | 0.0999 | 0.0121 | 0.0131 | 0.0137 | 0.0130 | 1.02 |
| Cl a | 0.1791 | 0.5263 | 0.4942 | 0.0116 | 0.0131 | 0.0187 | 0.0145 | 1.14 |
| Cl a | 0.8257 | 0.4725 | 0.5004 | 0.0114 | 0.0130 | 0.0197 | 0.0147 | 1.16 |
| Cl a | 0.6767 | 0.1917 | 0.0014 | 0.0115 | 0.0130 | 0.0192 | 0.0146 | 1.15 |
| Cl a | 0.3208 | 0.8086 | 0.0023 | 0.0116 | 0.0131 | 0.0183 | 0.0143 | 1.13 |
| Cl a | 0.7818 | 0.3886 | 0.2940 | 0.0137 | 0.0156 | 0.0200 | 0.0164 | 1.30 |
| Cl a | 0.2237 | 0.6088 | 0.7032 | 0.0140 | 0.0165 | 0.0200 | 0.0169 | 1.33 |
| Cl a | 0.2725 | 0.5877 | 0.2095 | 0.0136 | 0.0160 | 0.0198 | 0.0165 | 1.30 |
| Cl a | 0.7214 | 0.4084 | 0.7945 | 0.0139 | 0.0161 | 0.0204 | 0.0168 | 1.33 |
| K a | 0.5649 | 0.3375 | 0.1751 | 0.0186 | 0.0231 | 0.0291 | 0.0236 | 1.86 |
| K a | 0.0682 | 0.4475 | 0.3278 | 0.0178 | 0.0216 | 0.0272 | 0.0222 | 1.75 |
| K a | 0.0671 | 0.7878 | 0.3270 | 0.0177 | 0.0214 | 0.0273 | 0.0221 | 1.75 |
| K a | 0.9326 | 0.2143 | 0.6714 | 0.0183 | 0.0229 | 0.0282 | 0.0231 | 1.83 |
| V a | 0.8416 | 0.9880 | 0.9461 | 0.0094 | 0.0119 | 0.0130 | 0.0114 | 0.90 |
| V a | 0.1582 | 0.3459 | 0.0555 | 0.0093 | 0.0119 | 0.0131 | 0.0114 | 0.90 |
| V a | 0.3405 | 0.2862 | 0.5518 | 0.0094 | 0.0119 | 0.0131 | 0.0114 | 0.90 |
| V a | 0.6612 | 0.0484 | 0.4458 | 0.0093 | 0.0116 | 0.0132 | 0.0114 | 0.90 |
| V a | 0.8407 | 0.6533 | 0.9474 | 0.0093 | 0.0119 | 0.0129 | 0.0114 | 0.90 |
| V a | 0.1561 | 0.0127 | 0.0555 | 0.0093 | 0.0120 | 0.0130 | 0.0115 | 0.90 |
| V a | 0.3396 | 0.9528 | 0.5514 | 0.0094 | 0.0116 | 0.0133 | 0.0114 | 0.90 |
| V a | 0.6636 | 0.7136 | 0.4454 | 0.0093 | 0.0117 | 0.0131 | 0.0113 | 0.90 |
| V a | 0.8414 | 0.3206 | 0.9463 | 0.0093 | 0.0118 | 0.0128 | 0.0113 | 0.89 |
| V a | 0.1571 | 0.6783 | 0.0566 | 0.0093 | 0.0117 | 0.0131 | 0.0114 | 0.90 |
| V a | 0.3426 | 0.6186 | 0.5515 | 0.0094 | 0.0118 | 0.0130 | 0.0114 | 0.90 |
| V a | 0.6609 | 0.3806 | 0.4454 | 0.0093 | 0.0118 | 0.0130 | 0.0114 | 0.90 |
| Rb a | 0.4256 | 0.0001 | 0.8271 | 0.0169 | 0.0180 | 0.0221 | 0.0190 | 1.50 |
| Rb a | 0.5708 | 0.0002 | 0.1748 | 0.0159 | 0.0175 | 0.0214 | 0.0183 | 1.44 |
| Rb a | 0.9282 | 0.5535 | 0.6708 | 0.0158 | 0.0182 | 0.0212 | 0.0184 | 1.45 |
| Rb a | 0.5695 | 0.6691 | 0.1743 | 0.0160 | 0.0174 | 0.0211 | 0.0182 | 1.43 |
| Tl a | 0.9321 | 0.8806 | 0.6753 | 0.0168 | 0.0230 | 0.0271 | 0.0223 | 1.76 |
| Tl a | 0.4325 | 0.6612 | 0.8263 | 0.0189 | 0.0239 | 0.0287 | 0.0238 | 1.88 |
| Tl a | 0.0676 | 0.1198 | 0.3253 | 0.0166 | 0.0212 | 0.0248 | 0.0208 | 1.65 |
| Tl a | 0.4316 | 0.3330 | 0.8252 | 0.0189 | 0.0238 | 0.0289 | 0.0239 | 1.88 |

| T (K) | Mean U of Cl | Mean U of K | Mean U of V | Mean U of Rb | Mean U of Tl |
| --- | --- | --- | --- | --- | --- |
| 0 | 0.0033 | 0.0044 | 0.0022 | 0.0027 | 0.0020 |
| 100 | 0.0058 | 0.0085 | 0.0044 | 0.0066 | 0.0077 |
| 200 | 0.0101 | 0.0154 | 0.0078 | 0.0124 | 0.0152 |
| 300 | 0.0147 | 0.0228 | 0.0114 | 0.0185 | 0.0227 |
| 400 | 0.0194 | 0.0301 | 0.0150 | 0.0245 | 0.0302 |
| 600 | 0.0289 | 0.0450 | 0.0224 | 0.0367 | 0.0453 |
| 900 | 0.0431 | 0.0673 | 0.0335 | 0.0550 | 0.0680 |

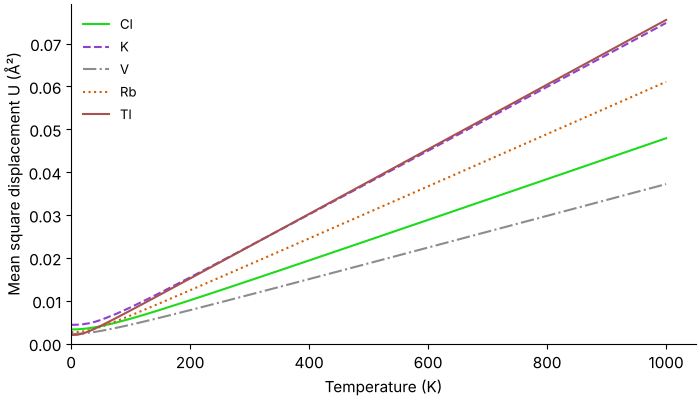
The harmonic mean square displacement along one direction in S1289, averaged over directions and over each element's atoms. What remains at 0 K is zero-point motion.

### The strongest X-ray line, worked through

For 1 0 3, d = 4.2763 Å, so 2θ = 20.76° and sin θ/λ = 0.1169 per Å. Each element's sum is over its atoms in the calculated cell of 60, and holds their phases and thermal factors.

| Element | f (electrons) | Sum, real part | Imaginary part |
| --- | --- | --- | --- |
| Cl | 14.70 | −6.723 | 0.113 |
| K | 16.23 | 3.587 | 0.803 |
| V | 19.84 | 3.329 | −0.159 |
| Rb | 33.14 | 3.361 | 0.190 |
| Tl | 75.56 | 3.519 | −1.040 |

Adding f times each sum gives |F| = 407.4 electrons. The line's strength is |F|² times the number of equivalent reflections, 2, times the Lorentz and polarisation factor (1 + cos²2θ)/(sin²θ·cos θ) = 58.7. Neutrons have the same form without the factor 1 + cos²2θ.

### Lines

From 2θ = 3.1° to 70°, 488 distinct reflections reach 1% of the strongest for X-rays or for neutrons. These are the 150 strongest. Reflections that overlap are listed apart.

| h k l | d (Å) | 2θ (°) | Equivalents | X-ray F (electrons) | X-ray strength (strongest = 100) | Neutron F (fm) | Neutron strength (strongest = 100) |
| --- | --- | --- | --- | --- | --- | --- | --- |
| 0 0 1 | 14.6599 | 6.02 | 2 | 104.0 | 80.1 | 7.1 | 1.8 |
| 0 1 1 | 9.4389 | 9.36 | 2 | 127.7 | 49.7 | 7.8 | 0.9 |
| 1 1 1 | 8.0267 | 11.01 | 2 | 129.8 | 37.0 | 10.0 | 1.1 |
| 0 1 −1 | 7.5821 | 11.66 | 2 | 67.4 | 8.9 | 6.5 | 0.4 |
| 1 0 1 | 7.5455 | 11.72 | 2 | 95.6 | 17.7 | 5.8 | 0.3 |
| 0 0 2 | 7.3299 | 12.06 | 2 | 71.4 | 9.3 | 7.5 | 0.5 |
| 1 1 −1 | 6.7736 | 13.06 | 2 | 124.5 | 24.1 | 8.6 | 0.6 |
| 1 −1 0 | 5.6584 | 15.65 | 2 | 144.9 | 22.6 | 8.7 | 0.4 |
| 1 0 −2 | 5.6185 | 15.76 | 2 | 120.1 | 15.3 | 19.8 | 2.1 |
| 1 2 1 | 5.5223 | 16.04 | 2 | 94.6 | 9.2 | 7.4 | 0.3 |
| 0 1 −2 | 5.3886 | 16.44 | 2 | 105.9 | 10.9 | 9.9 | 0.5 |
| 0 2 1 | 5.1912 | 17.07 | 2 | 131.8 | 15.7 | 10.1 | 0.5 |
| 1 1 −2 | 5.0707 | 17.48 | 2 | 118.0 | 12.0 | 8.1 | 0.3 |
| 0 1 3 | 4.8634 | 18.23 | 2 | 115.8 | 10.6 | 5.5 | 0.1 |
| 1 2 −1 | 4.7017 | 18.86 | 2 | 124.7 | 11.4 | 6.5 | 0.2 |
| 2 0 0 | 4.3916 | 20.20 | 2 | 149.6 | 14.3 | 14.8 | 0.7 |
| 1 0 3 | 4.2763 | 20.76 | 2 | 407.4 | 100.0 | 4.3 | 0.1 |
| 1 0 −3 | 4.2642 | 20.81 | 2 | 408.3 | 99.9 | 1.5 | 0.0 |
| 1 −1 2 | 4.2291 | 20.99 | 2 | 125.2 | 9.2 | 7.9 | 0.2 |
| 2 0 1 | 4.2107 | 21.08 | 2 | 314.9 | 57.9 | 9.6 | 0.3 |
| 2 1 2 | 4.2065 | 21.10 | 2 | 126.4 | 9.3 | 7.1 | 0.2 |
| 2 0 −1 | 4.2030 | 21.12 | 2 | 324.6 | 61.2 | 7.3 | 0.2 |
| 2 2 2 | 4.0134 | 22.13 | 2 | 135.4 | 9.7 | 7.4 | 0.2 |
| 2 0 2 | 3.7728 | 23.56 | 2 | 192.1 | 17.1 | 25.6 | 1.6 |
| 2 0 −2 | 3.7617 | 23.63 | 2 | 172.8 | 13.7 | 33.1 | 2.7 |
| 1 3 2 | 3.6754 | 24.20 | 2 | 287.3 | 36.1 | 26.7 | 1.7 |
| 1 3 0 | 3.6754 | 24.20 | 2 | 286.4 | 35.9 | 26.4 | 1.6 |
| 0 3 0 | 3.3921 | 26.25 | 2 | 213.4 | 16.8 | 39.0 | 3.0 |
| 2 3 2 | 3.3909 | 26.26 | 2 | 212.5 | 16.6 | 39.3 | 3.1 |
| 0 3 2 | 3.3901 | 26.27 | 2 | 167.9 | 10.4 | 55.5 | 6.2 |
| 2 3 0 | 3.3889 | 26.28 | 2 | 170.1 | 10.6 | 55.4 | 6.1 |
| 1 0 4 | 3.3863 | 26.30 | 2 | 227.7 | 19.0 | 86.4 | 14.9 |
| 1 0 −4 | 3.3783 | 26.36 | 2 | 231.7 | 19.6 | 82.5 | 13.5 |
| 0 3 −1 | 3.1494 | 28.31 | 2 | 250.6 | 19.7 | 65.6 | 7.5 |
| 2 3 3 | 3.1486 | 28.32 | 2 | 250.1 | 19.6 | 65.3 | 7.4 |
| 0 3 3 | 3.1463 | 28.34 | 2 | 260.6 | 21.3 | 59.8 | 6.2 |
| 2 3 −1 | 3.1452 | 28.35 | 2 | 261.2 | 21.4 | 59.5 | 6.1 |
| 1 3 4 | 2.9982 | 29.78 | 2 | 76.3 | 1.6 | 173.7 | 47.7 |
| 1 3 −2 | 2.9980 | 29.78 | 2 | 75.9 | 1.6 | 173.6 | 47.6 |
| 3 0 1 | 2.8729 | 31.11 | 2 | 90.7 | 2.1 | 216.7 | 68.3 |
| 3 0 −1 | 2.8692 | 31.15 | 2 | 34.5 | 0.3 | 192.4 | 53.7 |
| 0 3 −2 | 2.8394 | 31.48 | 2 | 350.9 | 30.8 | 219.3 | 68.5 |
| 2 3 4 | 2.8388 | 31.49 | 2 | 350.2 | 30.7 | 218.6 | 68.0 |
| 0 3 4 | 2.8360 | 31.52 | 2 | 347.5 | 30.1 | 216.9 | 66.8 |
| 2 3 −2 | 2.8352 | 31.53 | 2 | 346.7 | 30.0 | 216.1 | 66.3 |
| 1 −3 0 | 2.8204 | 31.70 | 2 | 501.7 | 62.0 | 201.5 | 57.1 |
| 3 3 2 | 2.8190 | 31.72 | 2 | 502.9 | 62.3 | 201.9 | 57.2 |
| 2 0 4 | 2.8185 | 31.72 | 2 | 343.8 | 29.1 | 195.9 | 53.9 |
| −1 3 2 | 2.8181 | 31.73 | 2 | 499.5 | 61.4 | 203.7 | 58.2 |
| 3 3 0 | 2.8167 | 31.74 | 2 | 499.4 | 61.3 | 204.0 | 58.3 |
| 2 0 −4 | 2.8092 | 31.83 | 2 | 404.0 | 39.9 | 224.7 | 70.4 |
| 1 0 5 | 2.7839 | 32.13 | 2 | 540.4 | 69.9 | 235.0 | 75.7 |
| 1 0 −5 | 2.7783 | 32.19 | 2 | 505.1 | 60.8 | 213.7 | 62.3 |
| 3 0 2 | 2.7220 | 32.88 | 2 | 444.5 | 45.0 | 151.5 | 30.1 |
| 3 0 −2 | 2.7157 | 32.96 | 2 | 427.5 | 41.4 | 141.9 | 26.3 |
| 1 −3 1 | 2.6767 | 33.45 | 2 | 498.7 | 54.6 | 159.4 | 32.3 |
| 3 3 3 | 2.6756 | 33.46 | 2 | 500.1 | 54.8 | 159.8 | 32.4 |
| −1 3 3 | 2.6728 | 33.50 | 2 | 511.9 | 57.3 | 161.3 | 33.0 |
| 3 3 −1 | 2.6716 | 33.52 | 2 | 511.3 | 57.1 | 160.9 | 32.8 |
| 0 3 −3 | 2.5274 | 35.49 | 2 | 323.1 | 20.1 | 112.7 | 14.5 |
| 2 3 5 | 2.5270 | 35.50 | 2 | 324.4 | 20.3 | 113.1 | 14.6 |
| 0 3 5 | 2.5241 | 35.54 | 2 | 320.3 | 19.7 | 116.1 | 15.3 |
| 2 3 −3 | 2.5235 | 35.55 | 2 | 319.6 | 19.6 | 116.1 | 15.3 |
| 0 0 6 | 2.4433 | 36.75 | 2 | 346.7 | 21.5 | 100.3 | 10.7 |
| 1 0 6 | 2.3560 | 38.17 | 2 | 262.5 | 11.3 | 104.1 | 10.8 |
| 1 0 −6 | 2.3519 | 38.24 | 2 | 208.8 | 7.1 | 97.3 | 9.4 |
| 1 3 6 | 2.3206 | 38.77 | 2 | 502.2 | 40.0 | 61.8 | 3.7 |
| 1 3 −4 | 2.3205 | 38.77 | 2 | 502.3 | 40.0 | 61.9 | 3.7 |
| 2 −3 0 | 2.2915 | 39.29 | 2 | 238.9 | 8.8 | 56.3 | 3.0 |
| 3 0 4 | 2.2912 | 39.29 | 2 | 451.8 | 31.5 | 120.9 | 13.8 |
| 4 3 2 | 2.2904 | 39.31 | 2 | 238.4 | 8.8 | 56.0 | 3.0 |
| −2 3 2 | 2.2896 | 39.32 | 2 | 250.8 | 9.7 | 66.2 | 4.2 |
| 4 3 0 | 2.2885 | 39.34 | 2 | 252.0 | 9.8 | 66.4 | 4.2 |
| 3 0 −4 | 2.2838 | 39.42 | 2 | 459.1 | 32.2 | 121.0 | 13.8 |
| 4 0 0 | 2.1958 | 41.07 | 2 | 94.7 | 1.3 | 133.6 | 15.6 |
| 4 0 1 | 2.1726 | 41.53 | 2 | 343.1 | 16.0 | 100.2 | 8.6 |
| 4 0 −1 | 2.1705 | 41.57 | 2 | 331.5 | 14.9 | 99.8 | 8.5 |
| 2 0 6 | 2.1381 | 42.23 | 2 | 116.4 | 1.8 | 125.0 | 13.0 |
| 2 0 −6 | 2.1321 | 42.36 | 2 | 114.1 | 1.7 | 117.4 | 11.4 |
| 2 −3 2 | 2.0972 | 43.10 | 2 | 265.6 | 8.8 | 9.1 | 0.1 |
| 4 3 4 | 2.0964 | 43.12 | 2 | 267.0 | 8.9 | 8.7 | 0.1 |
| −2 3 4 | 2.0930 | 43.19 | 2 | 269.5 | 9.1 | 10.4 | 0.1 |
| 4 3 −2 | 2.0921 | 43.21 | 2 | 270.7 | 9.1 | 10.7 | 0.1 |
| 4 0 3 | 2.0054 | 45.18 | 2 | 285.3 | 9.2 | 105.5 | 8.2 |
| 2 −3 3 | 1.9620 | 46.23 | 2 | 404.6 | 17.5 | 132.2 | 12.4 |
| 4 3 5 | 1.9613 | 46.25 | 2 | 406.3 | 17.7 | 133.0 | 12.6 |
| −2 3 5 | 1.9574 | 46.35 | 2 | 379.9 | 15.4 | 117.3 | 9.7 |
| 4 3 −3 | 1.9566 | 46.37 | 2 | 379.9 | 15.3 | 117.7 | 9.8 |
| −3 3 1 | 1.9012 | 47.80 | 2 | 460.8 | 21.1 | 43.6 | 1.3 |
| 5 3 1 | 1.9004 | 47.83 | 2 | 461.9 | 21.1 | 43.9 | 1.3 |
| 2 6 2 | 1.8983 | 47.88 | 2 | 887.4 | 77.8 | 386.4 | 100.0 |
| 2 0 7 | 1.8928 | 48.03 | 2 | 385.5 | 14.6 | 55.7 | 2.1 |
| 2 0 −7 | 1.8879 | 48.16 | 2 | 392.7 | 15.0 | 62.5 | 2.6 |
| 0 0 8 | 1.8325 | 49.71 | 2 | 363.1 | 12.0 | 11.6 | 0.1 |
| 0 3 −6 | 1.7962 | 50.79 | 2 | 241.6 | 5.0 | 172.3 | 18.0 |
| 2 3 8 | 1.7961 | 50.79 | 2 | 242.6 | 5.1 | 172.8 | 18.1 |
| 0 3 8 | 1.7942 | 50.85 | 2 | 298.4 | 7.7 | 193.3 | 22.6 |
| 2 3 −6 | 1.7939 | 50.86 | 2 | 299.0 | 7.7 | 193.0 | 22.6 |
| 3 −3 2 | 1.7736 | 51.48 | 2 | 207.5 | 3.6 | 125.8 | 9.4 |
| 5 3 4 | 1.7729 | 51.51 | 2 | 207.3 | 3.6 | 125.5 | 9.3 |
| −3 3 4 | 1.7701 | 51.59 | 2 | 268.3 | 6.0 | 146.0 | 12.6 |
| 5 3 −2 | 1.7694 | 51.61 | 2 | 268.0 | 6.0 | 145.7 | 12.5 |
| 4 0 5 | 1.7604 | 51.90 | 2 | 371.0 | 11.3 | 48.5 | 1.4 |
| 4 0 −5 | 1.7547 | 52.08 | 2 | 352.2 | 10.1 | 32.2 | 0.6 |
| 5 0 −2 | 1.7070 | 53.65 | 2 | 369.8 | 10.4 | 81.3 | 3.7 |
| 0 3 −7 | 1.6229 | 56.67 | 2 | 336.2 | 7.6 | 154.7 | 12.2 |
| 2 3 9 | 1.6228 | 56.68 | 2 | 336.4 | 7.6 | 154.9 | 12.2 |
| 0 3 9 | 1.6211 | 56.74 | 2 | 337.8 | 7.7 | 150.1 | 11.4 |
| 2 3 −7 | 1.6210 | 56.75 | 2 | 337.8 | 7.7 | 150.1 | 11.4 |
| 4 −3 0 | 1.5857 | 58.13 | 2 | 125.4 | 1.0 | 169.3 | 14.0 |
| 6 3 2 | 1.5851 | 58.15 | 2 | 124.9 | 1.0 | 169.7 | 14.1 |
| −4 3 2 | 1.5847 | 58.17 | 2 | 124.7 | 1.0 | 158.7 | 12.3 |
| −1 6 1 | 1.5842 | 58.19 | 2 | 62.7 | 0.2 | 202.8 | 20.1 |
| 6 3 0 | 1.5841 | 58.19 | 2 | 125.8 | 1.0 | 159.2 | 12.4 |
| −1 6 3 | 1.5836 | 58.21 | 2 | 27.1 | 0.0 | 180.6 | 15.9 |
| 5 6 3 | 1.5834 | 58.22 | 2 | 57.2 | 0.2 | 202.0 | 19.9 |
| 5 6 1 | 1.5828 | 58.24 | 2 | 33.2 | 0.1 | 180.2 | 15.8 |
| 0 6 −2 | 1.5747 | 58.57 | 2 | 240.8 | 3.6 | 182.1 | 16.0 |
| 4 6 6 | 1.5743 | 58.59 | 2 | 239.6 | 3.6 | 182.0 | 16.0 |
| 0 6 6 | 1.5732 | 58.64 | 2 | 282.6 | 5.0 | 208.4 | 20.9 |
| 4 6 −2 | 1.5726 | 58.66 | 2 | 283.4 | 5.0 | 208.4 | 20.9 |
| 1 6 −3 | 1.5685 | 58.83 | 2 | 386.2 | 9.2 | 217.1 | 22.6 |
| 3 6 7 | 1.5683 | 58.83 | 2 | 388.9 | 9.4 | 218.6 | 22.9 |
| 1 6 7 | 1.5675 | 58.87 | 2 | 363.9 | 8.2 | 198.2 | 18.8 |
| 3 6 −3 | 1.5672 | 58.88 | 2 | 362.3 | 8.1 | 198.3 | 18.8 |
| 4 −3 1 | 1.5591 | 59.22 | 2 | 251.0 | 3.8 | 162.0 | 12.5 |
| 6 3 3 | 1.5585 | 59.24 | 2 | 250.4 | 3.8 | 161.1 | 12.3 |
| 1 −6 0 | 1.5574 | 59.29 | 2 | 323.9 | 6.4 | 138.9 | 9.2 |
| −4 3 3 | 1.5572 | 59.30 | 2 | 225.3 | 3.1 | 140.9 | 9.4 |
| 5 6 4 | 1.5567 | 59.32 | 2 | 324.4 | 6.4 | 138.5 | 9.1 |
| 6 3 −1 | 1.5566 | 59.32 | 2 | 226.3 | 3.1 | 140.7 | 9.4 |
| 1 −3 7 | 1.5465 | 59.75 | 2 | 187.4 | 2.1 | 158.9 | 11.8 |
| 3 3 9 | 1.5463 | 59.76 | 2 | 189.4 | 2.1 | 159.2 | 11.9 |
| −1 3 9 | 1.5434 | 59.88 | 2 | 168.1 | 1.7 | 145.2 | 9.8 |
| 3 3 −7 | 1.5432 | 59.89 | 2 | 167.8 | 1.7 | 145.0 | 9.8 |
| 4 0 7 | 1.5180 | 60.99 | 2 | 289.4 | 4.8 | 142.8 | 9.3 |
| 5 0 5 | 1.5091 | 61.39 | 2 | 136.1 | 1.0 | 212.5 | 20.3 |
| 5 0 −5 | 1.5047 | 61.59 | 2 | 104.8 | 0.6 | 205.1 | 18.8 |
| 3 −3 5 | 1.5026 | 61.68 | 2 | 356.7 | 7.1 | 184.4 | 15.2 |
| 5 3 7 | 1.5022 | 61.70 | 2 | 358.3 | 7.1 | 185.0 | 15.3 |
| −3 3 7 | 1.4984 | 61.87 | 2 | 368.5 | 7.5 | 199.4 | 17.7 |
| 5 3 −5 | 1.4979 | 61.89 | 2 | 368.7 | 7.5 | 199.2 | 17.6 |
| 0 0 10 | 1.4660 | 63.40 | 2 | 132.0 | 0.9 | 290.7 | 36.3 |
| 6 0 2 | 1.4364 | 64.86 | 2 | 384.3 | 7.4 | 178.4 | 13.2 |
| 6 0 −2 | 1.4346 | 64.95 | 2 | 379.3 | 7.2 | 178.3 | 13.2 |
| 3 0 9 | 1.4254 | 65.42 | 2 | 376.4 | 6.9 | 200.0 | 16.4 |
| 3 0 −9 | 1.4214 | 65.63 | 2 | 393.5 | 7.5 | 207.0 | 17.5 |
| 1 −3 8 | 1.4183 | 65.79 | 2 | 212.9 | 2.2 | 158.8 | 10.3 |
| 3 3 10 | 1.4181 | 65.80 | 2 | 213.4 | 2.2 | 159.2 | 10.3 |
| −1 3 10 | 1.4157 | 65.93 | 2 | 190.1 | 1.7 | 147.3 | 8.8 |

## Limits

As a test, six supercells were drawn from the harmonic phonons' own distribution of displacements, with zero-point motion. This is the rms force that the harmonic constants miss in them, as a share of the whole, at the first of 100, 300 and 600 K where it passes 40%. The test's supercell is smaller than the phonons', and has harmonic constants of its own. A large share need not shift an element's mean frequency much.

| T (K) | All atoms of S1289 | Cl | K | V | Rb | Tl |
| --- | --- | --- | --- | --- | --- | --- |
| 600 | 37% | 36% | 48% | 33% | 48% | 46% |

Texture, absorption, anomalous scattering and diffuse scattering are left out. The neutron pattern is the nuclei's alone, with no magnetic lines. For K in S1289 48% of the rms force isn't harmonic at 600 K, so that element's motion is rough from there. No separate long-range electric term is added to the phonons, so the splitting of longitudinal from transverse optical modes is missing at Γ and rough near it.
